# Valence photoemission: MoXeO3, polymorph S227

The nominal charges in MoXeO3 are Mo +4, Xe +2 and O -2.

An X-ray ejects a valence electron from close to a nucleus, where its orbital is much as in the free atom. So the spectrum is the density of filled states, with each element's s, p, d and f parts weighted by that atomic shell's cross-section: I(E) = Σ (σ/s) × D(E), with s the share that is explained below. The weights fall at different rates as the photons harden, so two photon energies tell the orbitals apart.

The states are from r²SCAN, at a cutoff of 500 eV, on the structure that r²SCAN+rVV10 relaxed, and are repeated in LAK, a meta-GGA of another design, for an error bar. Their energies are Kohn–Sham levels, which put localised bands at too small a binding energy. Spin–orbit splitting, satellites, lifetimes and the angle of emission are left out. Spectra are broadened to 0.6 eV at half height.

A cross-section is for a whole electron, while D(E) counts only the part of each state that lies inside the atoms' spheres. So each cross-section is divided by the share of the free atom's orbital that lies inside the same sphere. That is rough where the share is small, as for a cation's empty outer shells.

Nothing bound by more than 34 eV is shown.

Polymorph S227 has the space group P21/c and 40 atoms in its cell.

For reference, MoO3 and Xe are relaxed in the same way and put through the same calculation. They made up the lowest mixture of competing phases at 0 K in the learned potential of the structure search. DFT may favour another mixture, so a sample that split could hold other phases, with other spectra.

The cross-sections are calculated for free atoms in their ground configurations, in the Hartree–Fock–Slater model, without relativity. For each electron of a shell l they are σ = (4π²αω/3)[l R(l − 1)² + (l + 1) R(l + 1)²]/(2l + 1), with R the radial dipole integral to the continuum. Each orbital is given the cross-section of the element's outermost shell of that kind. Where the filled s or p shell beneath is in the valence too, states within 6 eV of that deep band's peak are given the deep shell's cross-section instead. A d or f part with no such shell in the valence is mostly the neighbours' tails, and gets no weight.

| Shell | Level in the free atom (eV) | Barns per electron at 1.5 keV | Barns per electron at 6 keV | Radius set for the sphere (Å) | Share inside it |
| --- | --- | --- | --- | --- | --- |
| O 2s | -29.2 | 934 | 18.3 | 0.85 | 0.85 |
| O 2p | -14.2 | 63.5 | 0.31 | 0.85 | 0.778 |
| Mo 5s | -5.7 | 219 | 14.3 | 1.45 | 0.252 |
| Mo 5p | -3.1 | 79.4 | 2.8 | 1.45 | 0.0633 |
| Mo 4d | -7.2 | 862 | 7.92 | 1.45 | 0.874 |
| Xe 5s | -21.8 | 1110 | 76.7 | 1.4 | 0.882 |
| Xe 5p | -11.4 | 899 | 43 | 1.4 | 0.739 |

## MoXeO3, polymorph S227

In r²SCAN, on a 4×4×2 mesh, the highest filled level is at -0.4095 eV. The settings and the last cycles are below, and then, as a sample of VASP's projections, those of the highest filled band at the first k-point. The atoms are 24 O, 8 Mo, 8 Xe, in that order.

```
ENCUT = 500
ISMEAR = 0
SIGMA = 0.03
METAGGA = R2SCAN
LORBIT = 1
RWIGS = 0.85 1.45 1.4

       N       E                     dE             d eps       ncg     rms          rms(c)
DAV:   7    -0.615282433021E+03    0.49556E-04   -0.10041E-03 10516   0.146E-01    0.654E-02
DAV:   8    -0.615282467885E+03   -0.34864E-04   -0.95741E-05  5664   0.798E-02
   1 F= -.61528247E+03 E0= -.61528247E+03  d E =-.187526E-27

band   160 # energy   -0.40945968 # occ.  2.00000000
ion      s     py     pz     px    dxy    dyz    dz2    dxz  x2-y2  fy3x2   fxyz   fyz2    fz3   fxz2   fzx2    fx3    tot
    1  0.000  0.000  0.000  0.000  0.000  0.000  0.000  0.000  0.000  0.000  0.000  0.000  0.000  0.000  0.000  0.000  0.000
    2  0.000  0.000  0.000  0.000  0.000  0.000  0.000  0.000  0.000  0.000  0.000  0.000  0.000  0.000  0.000  0.000  0.000
    3  0.000  0.000  0.000  0.000  0.000  0.000  0.000  0.000  0.000  0.000  0.000  0.000  0.000  0.000  0.000  0.000  0.000
    4  0.000  0.000  0.000  0.000  0.000  0.000  0.000  0.000  0.000  0.000  0.000  0.000  0.000  0.000  0.000  0.000  0.000
    5  0.000  0.000  0.000  0.000  0.000  0.000  0.000  0.000  0.000  0.000  0.000  0.000  0.000  0.000  0.000  0.000  0.000
    6  0.000  0.000  0.000  0.000  0.000  0.000  0.000  0.000  0.000  0.000  0.000  0.000  0.000  0.000  0.000  0.000  0.000
    7  0.000  0.000  0.000  0.000  0.000  0.000  0.000  0.000  0.000  0.000  0.000  0.000  0.000  0.000  0.000  0.000  0.000
    8  0.000  0.000  0.000  0.000  0.000  0.000  0.000  0.000  0.000  0.000  0.000  0.000  0.000  0.000  0.000  0.000  0.000
    9  0.000  0.000  0.000  0.000  0.000  0.000  0.000  0.000  0.000  0.000  0.000  0.000  0.000  0.000  0.000  0.000  0.000
   10  0.000  0.000  0.000  0.000  0.000  0.000  0.000  0.000  0.000  0.000  0.000  0.000  0.000  0.000  0.000  0.000  0.000
   11  0.000  0.000  0.000  0.000  0.000  0.000  0.000  0.000  0.000  0.000  0.000  0.000  0.000  0.000  0.000  0.000  0.000
   12  0.000  0.000  0.000  0.000  0.000  0.000  0.000  0.000  0.000  0.000  0.000  0.000  0.000  0.000  0.000  0.000  0.000
   13  0.000  0.000  0.000  0.000  0.000  0.000  0.000  0.000  0.000  0.000  0.000  0.000  0.000  0.000  0.000  0.000  0.000
   14  0.000  0.000  0.000  0.000  0.000  0.000  0.000  0.000  0.000  0.000  0.000  0.000  0.000  0.000  0.000  0.000  0.000
   15  0.000  0.000  0.000  0.000  0.000  0.000  0.000  0.000  0.000  0.000  0.000  0.000  0.000  0.000  0.000  0.000  0.000
   16  0.000  0.000  0.000  0.000  0.000  0.000  0.000  0.000  0.000  0.000  0.000  0.000  0.000  0.000  0.000  0.000  0.000
   17  0.000  0.000  0.000  0.000  0.000  0.000  0.000  0.000  0.000  0.000  0.000  0.000  0.000  0.000  0.000  0.000  0.000
   18  0.000  0.000  0.000  0.000  0.000  0.000  0.000  0.000  0.000  0.000  0.000  0.000  0.000  0.000  0.000  0.000  0.000
   19  0.000  0.000  0.000  0.000  0.000  0.000  0.000  0.000  0.000  0.000  0.000  0.000  0.000  0.000  0.000  0.000  0.000
   20  0.000  0.000  0.000  0.000  0.000  0.000  0.000  0.000  0.000  0.000  0.000  0.000  0.000  0.000  0.000  0.000  0.000
   21  0.000  0.000  0.000  0.000  0.000  0.000  0.000  0.000  0.000  0.000  0.000  0.000  0.000  0.000  0.000  0.000  0.000
   22  0.000  0.000  0.000  0.000  0.000  0.000  0.000  0.000  0.000  0.000  0.000  0.000  0.000  0.000  0.000  0.000  0.000
   23  0.000  0.000  0.000  0.000  0.000  0.000  0.000  0.000  0.000  0.000  0.000  0.000  0.000  0.000  0.000  0.000  0.000
   24  0.000  0.000  0.000  0.000  0.000  0.000  0.000  0.000  0.000  0.000  0.000  0.000  0.000  0.000  0.000  0.000  0.000
   25  0.000  0.000  0.000  0.000  0.000  0.000  0.000  0.000  0.000  0.000  0.000  0.000  0.000  0.000  0.000  0.000  0.000
   26  0.000  0.000  0.000  0.000  0.000  0.000  0.000  0.000  0.000  0.000  0.000  0.000  0.000  0.000  0.000  0.000  0.000
   27  0.000  0.000  0.000  0.000  0.000  0.000  0.000  0.000  0.000  0.000  0.000  0.000  0.000  0.000  0.000  0.000  0.000
   28  0.000  0.000  0.000  0.000  0.000  0.000  0.000  0.000  0.000  0.000  0.000  0.000  0.000  0.000  0.000  0.000  0.000
   29  0.000  0.000  0.000  0.000  0.000  0.000  0.000  0.000  0.000  0.000  0.000  0.000  0.000  0.000  0.000  0.000  0.000
   30  0.000  0.000  0.000  0.000  0.000  0.000  0.000  0.000  0.000  0.000  0.000  0.000  0.000  0.000  0.000  0.000  0.000
   31  0.000  0.000  0.000  0.000  0.000  0.000  0.000  0.000  0.000  0.000  0.000  0.000  0.000  0.000  0.000  0.000  0.000
   32  0.000  0.000  0.000  0.000  0.000  0.000  0.000  0.000  0.000  0.000  0.000  0.000  0.000  0.000  0.000  0.000  0.000
   33  0.000  0.000  0.180  0.002  0.000  0.000  0.000  0.000  0.000  0.000  0.000  0.000  0.000  0.000  0.000  0.000  0.182
   34  0.000  0.000  0.180  0.002  0.000  0.000  0.000  0.000  0.000  0.000  0.000  0.000  0.000  0.000  0.000  0.000  0.182
   35  0.000  0.000  0.000  0.000  0.000  0.000  0.000  0.000  0.000  0.000  0.000  0.000  0.000  0.000  0.000  0.000  0.000
   36  0.000  0.000  0.000  0.000  0.000  0.000  0.000  0.000  0.000  0.000  0.000  0.000  0.000  0.000  0.000  0.000  0.000
   37  0.000  0.000  0.180  0.002  0.000  0.000  0.000  0.000  0.000  0.000  0.000  0.000  0.000  0.000  0.000  0.000  0.182
   38  0.000  0.000  0.180  0.002  0.000  0.000  0.000  0.000  0.000  0.000  0.000  0.000  0.000  0.000  0.000  0.000  0.182
   39  0.000  0.000  0.000  0.000  0.000  0.000  0.000  0.000  0.000  0.000  0.000  0.000  0.000  0.000  0.000  0.000  0.000
   40  0.000  0.000  0.000  0.000  0.000  0.000  0.000  0.000  0.000  0.000  0.000  0.000  0.000  0.000  0.000  0.000  0.000
tot    0.000  0.002  0.719  0.008  0.000  0.000  0.000  0.000  0.000  0.000  0.000  0.000  0.000  0.000  0.000  0.000  0.730
```

In LAK, on a 4×4×2 mesh, the highest filled level is at -0.3402 eV. The settings and the last cycles are below, and then, as a sample of VASP's projections, those of the highest filled band at the first k-point. The atoms are 24 O, 8 Mo, 8 Xe, in that order.

```
ENCUT = 500
ISMEAR = 0
SIGMA = 0.03
METAGGA = LAK
LORBIT = 1
RWIGS = 0.85 1.45 1.4

       N       E                     dE             d eps       ncg     rms          rms(c)
DAV:   8     0.225356030522E+03   -0.44927E-04   -0.15730E-04  6728   0.568E-02    0.384E-02
DAV:   9     0.225356028388E+03   -0.21336E-05   -0.37737E-05  4624   0.324E-02
   1 F= 0.22535603E+03 E0= 0.22535603E+03  d E =-.425362E-26

band   160 # energy   -0.34021237 # occ.  2.00000000
ion      s     py     pz     px    dxy    dyz    dz2    dxz  x2-y2  fy3x2   fxyz   fyz2    fz3   fxz2   fzx2    fx3    tot
    1  0.000  0.000  0.000  0.000  0.000  0.000  0.000  0.000  0.000  0.000  0.000  0.000  0.000  0.000  0.000  0.000  0.000
    2  0.000  0.000  0.000  0.000  0.000  0.000  0.000  0.000  0.000  0.000  0.000  0.000  0.000  0.000  0.000  0.000  0.000
    3  0.000  0.000  0.000  0.000  0.000  0.000  0.000  0.000  0.000  0.000  0.000  0.000  0.000  0.000  0.000  0.000  0.000
    4  0.000  0.000  0.000  0.000  0.000  0.000  0.000  0.000  0.000  0.000  0.000  0.000  0.000  0.000  0.000  0.000  0.000
    5  0.000  0.000  0.000  0.000  0.000  0.000  0.000  0.000  0.000  0.000  0.000  0.000  0.000  0.000  0.000  0.000  0.000
    6  0.000  0.000  0.000  0.000  0.000  0.000  0.000  0.000  0.000  0.000  0.000  0.000  0.000  0.000  0.000  0.000  0.000
    7  0.000  0.000  0.000  0.000  0.000  0.000  0.000  0.000  0.000  0.000  0.000  0.000  0.000  0.000  0.000  0.000  0.000
    8  0.000  0.000  0.000  0.000  0.000  0.000  0.000  0.000  0.000  0.000  0.000  0.000  0.000  0.000  0.000  0.000  0.000
    9  0.000  0.000  0.000  0.000  0.000  0.000  0.000  0.000  0.000  0.000  0.000  0.000  0.000  0.000  0.000  0.000  0.000
   10  0.000  0.000  0.000  0.000  0.000  0.000  0.000  0.000  0.000  0.000  0.000  0.000  0.000  0.000  0.000  0.000  0.000
   11  0.000  0.000  0.000  0.000  0.000  0.000  0.000  0.000  0.000  0.000  0.000  0.000  0.000  0.000  0.000  0.000  0.000
   12  0.000  0.000  0.000  0.000  0.000  0.000  0.000  0.000  0.000  0.000  0.000  0.000  0.000  0.000  0.000  0.000  0.000
   13  0.000  0.000  0.000  0.000  0.000  0.000  0.000  0.000  0.000  0.000  0.000  0.000  0.000  0.000  0.000  0.000  0.000
   14  0.000  0.000  0.000  0.000  0.000  0.000  0.000  0.000  0.000  0.000  0.000  0.000  0.000  0.000  0.000  0.000  0.000
   15  0.000  0.000  0.000  0.000  0.000  0.000  0.000  0.000  0.000  0.000  0.000  0.000  0.000  0.000  0.000  0.000  0.000
   16  0.000  0.000  0.000  0.000  0.000  0.000  0.000  0.000  0.000  0.000  0.000  0.000  0.000  0.000  0.000  0.000  0.000
   17  0.000  0.000  0.000  0.000  0.000  0.000  0.000  0.000  0.000  0.000  0.000  0.000  0.000  0.000  0.000  0.000  0.000
   18  0.000  0.000  0.000  0.000  0.000  0.000  0.000  0.000  0.000  0.000  0.000  0.000  0.000  0.000  0.000  0.000  0.000
   19  0.000  0.000  0.000  0.000  0.000  0.000  0.000  0.000  0.000  0.000  0.000  0.000  0.000  0.000  0.000  0.000  0.000
   20  0.000  0.000  0.000  0.000  0.000  0.000  0.000  0.000  0.000  0.000  0.000  0.000  0.000  0.000  0.000  0.000  0.000
   21  0.000  0.000  0.000  0.000  0.000  0.000  0.000  0.000  0.000  0.000  0.000  0.000  0.000  0.000  0.000  0.000  0.000
   22  0.000  0.000  0.000  0.000  0.000  0.000  0.000  0.000  0.000  0.000  0.000  0.000  0.000  0.000  0.000  0.000  0.000
   23  0.000  0.000  0.000  0.000  0.000  0.000  0.000  0.000  0.000  0.000  0.000  0.000  0.000  0.000  0.000  0.000  0.000
   24  0.000  0.000  0.000  0.000  0.000  0.000  0.000  0.000  0.000  0.000  0.000  0.000  0.000  0.000  0.000  0.000  0.000
   25  0.000  0.000  0.000  0.000  0.000  0.000  0.000  0.000  0.000  0.000  0.000  0.000  0.000  0.000  0.000  0.000  0.000
   26  0.000  0.000  0.000  0.000  0.000  0.000  0.000  0.000  0.000  0.000  0.000  0.000  0.000  0.000  0.000  0.000  0.000
   27  0.000  0.000  0.000  0.000  0.000  0.000  0.000  0.000  0.000  0.000  0.000  0.000  0.000  0.000  0.000  0.000  0.000
   28  0.000  0.000  0.000  0.000  0.000  0.000  0.000  0.000  0.000  0.000  0.000  0.000  0.000  0.000  0.000  0.000  0.000
   29  0.000  0.000  0.000  0.000  0.000  0.000  0.000  0.000  0.000  0.000  0.000  0.000  0.000  0.000  0.000  0.000  0.000
   30  0.000  0.000  0.000  0.000  0.000  0.000  0.000  0.000  0.000  0.000  0.000  0.000  0.000  0.000  0.000  0.000  0.000
   31  0.000  0.000  0.000  0.000  0.000  0.000  0.000  0.000  0.000  0.000  0.000  0.000  0.000  0.000  0.000  0.000  0.000
   32  0.000  0.000  0.000  0.000  0.000  0.000  0.000  0.000  0.000  0.000  0.000  0.000  0.000  0.000  0.000  0.000  0.000
   33  0.000  0.000  0.179  0.002  0.000  0.000  0.000  0.000  0.000  0.000  0.000  0.000  0.000  0.000  0.000  0.000  0.181
   34  0.000  0.000  0.179  0.002  0.000  0.000  0.000  0.000  0.000  0.000  0.000  0.000  0.000  0.000  0.000  0.000  0.181
   35  0.000  0.000  0.000  0.000  0.000  0.000  0.000  0.000  0.000  0.000  0.000  0.000  0.000  0.000  0.000  0.000  0.000
   36  0.000  0.000  0.000  0.000  0.000  0.000  0.000  0.000  0.000  0.000  0.000  0.000  0.000  0.000  0.000  0.000  0.000
   37  0.000  0.000  0.179  0.002  0.000  0.000  0.000  0.000  0.000  0.000  0.000  0.000  0.000  0.000  0.000  0.000  0.181
   38  0.000  0.000  0.179  0.002  0.000  0.000  0.000  0.000  0.000  0.000  0.000  0.000  0.000  0.000  0.000  0.000  0.181
   39  0.000  0.000  0.000  0.000  0.000  0.000  0.000  0.000  0.000  0.000  0.000  0.000  0.000  0.000  0.000  0.000  0.000
   40  0.000  0.000  0.000  0.000  0.000  0.000  0.000  0.000  0.000  0.000  0.000  0.000  0.000  0.000  0.000  0.000  0.000
tot    0.000  0.002  0.717  0.008  0.000  0.000  0.000  0.000  0.000  0.000  0.000  0.000  0.000  0.000  0.000  0.000  0.727
```

The filled states of r²SCAN, per eV and atom, summed from VASP's projections with a Gaussian of standard deviation 0.15 eV, and the two spectra in barns per eV and atom, are below. Rows with next to no filled states are left out.

| Binding energy (eV) | O s | O p | Mo s | Mo p | Mo d | Mo f | Xe s | Xe p | At 1.5 keV | At 6 keV |
| --- | --- | --- | --- | --- | --- | --- | --- | --- | --- | --- |
| -0.2 | 0.000 | 0.000 | 0.000 | 0.000 | 0.000 | 0.000 | 0.000 | 0.007 | 24.5 | 1.17 |
| 0.0 | 0.000 | 0.000 | 0.000 | 0.000 | 0.000 | 0.000 | 0.000 | 0.037 | 77.3 | 3.7 |
| 0.2 | 0.000 | 0.000 | 0.000 | 0.000 | 0.000 | 0.000 | 0.000 | 0.113 | 190 | 9.1 |
| 0.4 | 0.000 | 0.003 | 0.000 | 0.000 | 0.000 | 0.000 | 0.000 | 0.290 | 363 | 17.3 |
| 0.6 | 0.000 | 0.020 | 0.000 | 0.000 | 0.001 | 0.001 | 0.000 | 0.503 | 523 | 24.9 |
| 0.8 | 0.000 | 0.084 | 0.000 | 0.001 | 0.002 | 0.003 | 0.000 | 0.522 | 584 | 27.5 |
| 1.0 | 0.001 | 0.227 | 0.001 | 0.003 | 0.004 | 0.010 | 0.000 | 0.428 | 559 | 25.7 |
| 1.2 | 0.001 | 0.354 | 0.001 | 0.006 | 0.006 | 0.016 | 0.000 | 0.360 | 529 | 23.7 |
| 1.4 | 0.001 | 0.496 | 0.002 | 0.010 | 0.011 | 0.025 | 0.001 | 0.398 | 528 | 23 |
| 1.6 | 0.002 | 0.620 | 0.004 | 0.016 | 0.018 | 0.033 | 0.001 | 0.363 | 519 | 21.9 |
| 1.8 | 0.003 | 0.659 | 0.006 | 0.020 | 0.023 | 0.037 | 0.001 | 0.316 | 476 | 19.6 |
| 2.0 | 0.004 | 0.580 | 0.007 | 0.018 | 0.025 | 0.034 | 0.001 | 0.262 | 394 | 15.7 |
| 2.2 | 0.004 | 0.481 | 0.007 | 0.020 | 0.024 | 0.027 | 0.000 | 0.136 | 289 | 10.8 |
| 2.4 | 0.004 | 0.432 | 0.009 | 0.030 | 0.025 | 0.021 | 0.000 | 0.051 | 204 | 6.73 |
| 2.6 | 0.004 | 0.394 | 0.013 | 0.038 | 0.032 | 0.015 | 0.000 | 0.019 | 164 | 4.61 |
| 2.8 | 0.004 | 0.352 | 0.014 | 0.036 | 0.043 | 0.014 | 0.000 | 0.008 | 158 | 3.83 |
| 3.0 | 0.005 | 0.373 | 0.016 | 0.034 | 0.077 | 0.015 | 0.000 | 0.006 | 169 | 3.59 |
| 3.2 | 0.006 | 0.354 | 0.015 | 0.027 | 0.103 | 0.014 | 0.000 | 0.005 | 175 | 3.28 |
| 3.4 | 0.005 | 0.248 | 0.008 | 0.016 | 0.098 | 0.009 | 0.000 | 0.003 | 172 | 2.84 |
| 3.6 | 0.005 | 0.266 | 0.007 | 0.016 | 0.126 | 0.009 | 0.000 | 0.003 | 175 | 2.61 |
| 3.8 | 0.004 | 0.255 | 0.008 | 0.015 | 0.129 | 0.008 | 0.000 | 0.002 | 183 | 2.59 |
| 4.0 | 0.004 | 0.257 | 0.008 | 0.014 | 0.141 | 0.007 | 0.000 | 0.001 | 194 | 2.66 |
| 4.2 | 0.003 | 0.280 | 0.008 | 0.014 | 0.161 | 0.009 | 0.000 | 0.001 | 210 | 2.82 |
| 4.4 | 0.003 | 0.290 | 0.010 | 0.013 | 0.170 | 0.009 | 0.000 | 0.001 | 229 | 3.07 |
| 4.6 | 0.004 | 0.337 | 0.013 | 0.014 | 0.204 | 0.010 | 0.000 | 0.001 | 244 | 3.28 |
| 4.8 | 0.004 | 0.323 | 0.014 | 0.014 | 0.196 | 0.009 | 0.000 | 0.001 | 240 | 3.26 |
| 5.0 | 0.003 | 0.252 | 0.011 | 0.012 | 0.155 | 0.008 | 0.000 | 0.001 | 227 | 3.13 |
| 5.2 | 0.003 | 0.274 | 0.015 | 0.014 | 0.170 | 0.009 | 0.000 | 0.000 | 225 | 3.15 |
| 5.4 | 0.004 | 0.291 | 0.016 | 0.014 | 0.185 | 0.009 | 0.000 | 0.000 | 229 | 3.19 |
| 5.6 | 0.003 | 0.251 | 0.012 | 0.011 | 0.169 | 0.008 | 0.000 | 0.000 | 228 | 3.07 |
| 5.8 | 0.004 | 0.267 | 0.011 | 0.010 | 0.191 | 0.008 | 0.000 | 0.000 | 221 | 2.87 |
| 6.0 | 0.003 | 0.236 | 0.010 | 0.008 | 0.176 | 0.006 | 0.000 | 0.000 | 199 | 2.55 |
| 6.2 | 0.002 | 0.152 | 0.008 | 0.005 | 0.117 | 0.004 | 0.000 | 0.000 | 172 | 2.22 |
| 6.4 | 0.001 | 0.140 | 0.010 | 0.005 | 0.114 | 0.004 | 0.000 | 0.000 | 171 | 2.26 |
| 6.6 | 0.001 | 0.229 | 0.016 | 0.009 | 0.196 | 0.007 | 0.000 | 0.000 | 182 | 2.4 |
| 6.8 | 0.001 | 0.172 | 0.009 | 0.006 | 0.153 | 0.005 | 0.000 | 0.000 | 149 | 1.91 |
| 7.0 | 0.000 | 0.044 | 0.001 | 0.001 | 0.041 | 0.001 | 0.000 | 0.000 | 78.4 | 0.968 |
| 7.2 | 0.000 | 0.005 | 0.000 | 0.000 | 0.005 | 0.000 | 0.000 | 0.000 | 25.5 | 0.3 |
| 12.4 | 0.000 | 0.000 | 0.000 | 0.000 | 0.000 | 0.000 | 0.008 | 0.000 | 70.3 | 4.87 |
| 12.6 | 0.000 | 0.000 | 0.000 | 0.000 | 0.000 | 0.000 | 0.119 | 0.000 | 206 | 14.3 |
| 12.8 | 0.000 | 0.000 | 0.000 | 0.000 | 0.000 | 0.000 | 0.369 | 0.000 | 375 | 26 |
| 13.0 | 0.000 | 0.000 | 0.000 | 0.000 | 0.000 | 0.000 | 0.416 | 0.000 | 473 | 32.8 |
| 13.2 | 0.000 | 0.000 | 0.000 | 0.000 | 0.000 | 0.000 | 0.436 | 0.000 | 444 | 30.8 |
| 13.4 | 0.000 | 0.000 | 0.000 | 0.000 | 0.000 | 0.000 | 0.251 | 0.000 | 299 | 20.7 |
| 13.6 | 0.000 | 0.000 | 0.000 | 0.000 | 0.000 | 0.000 | 0.039 | 0.000 | 130 | 9.02 |
| 13.8 | 0.000 | 0.000 | 0.000 | 0.000 | 0.000 | 0.000 | 0.001 | 0.000 | 33.9 | 2.35 |
| 17.2 | 0.001 | 0.000 | 0.000 | 0.000 | 0.000 | 0.000 | 0.000 | 0.000 | 43 | 0.903 |
| 17.4 | 0.038 | 0.000 | 0.001 | 0.004 | 0.005 | 0.002 | 0.000 | 0.000 | 173 | 3.64 |
| 17.6 | 0.317 | 0.003 | 0.010 | 0.032 | 0.037 | 0.014 | 0.000 | 0.000 | 404 | 8.49 |
| 17.8 | 0.556 | 0.005 | 0.018 | 0.054 | 0.058 | 0.024 | 0.000 | 0.000 | 605 | 12.6 |
| 18.0 | 0.451 | 0.003 | 0.012 | 0.039 | 0.046 | 0.017 | 0.000 | 0.000 | 728 | 15 |
| 18.2 | 0.684 | 0.003 | 0.011 | 0.053 | 0.088 | 0.017 | 0.000 | 0.000 | 845 | 17.2 |
| 18.4 | 0.795 | 0.004 | 0.014 | 0.058 | 0.103 | 0.019 | 0.000 | 0.000 | 859 | 17.4 |
| 18.6 | 0.502 | 0.002 | 0.016 | 0.031 | 0.060 | 0.013 | 0.000 | 0.000 | 692 | 14.2 |
| 18.8 | 0.307 | 0.001 | 0.018 | 0.015 | 0.027 | 0.009 | 0.000 | 0.000 | 495 | 10.4 |
| 19.0 | 0.297 | 0.001 | 0.022 | 0.011 | 0.022 | 0.009 | 0.000 | 0.000 | 376 | 8.14 |
| 19.2 | 0.259 | 0.001 | 0.023 | 0.006 | 0.017 | 0.009 | 0.000 | 0.000 | 279 | 6.13 |
| 19.4 | 0.100 | 0.000 | 0.010 | 0.002 | 0.005 | 0.004 | 0.000 | 0.000 | 157 | 3.5 |
| 19.6 | 0.012 | 0.000 | 0.001 | 0.000 | 0.001 | 0.000 | 0.000 | 0.000 | 58 | 1.3 |

The peaks at 1.5 keV are below. A peak's place in LAK is the energy that has the same share of the electrons above it.

| Phase | Binding energy (eV) | In LAK (eV) | Height (b/eV per atom) | Made of |
| --- | --- | --- | --- | --- |
| S227 | 0.8 ± <0.1 | 0.8 | 584 | Xe p 97% |
| S227 | 4.7 ± <0.1 | 4.7 | 245 | Mo d 76%, O p 10% |
| S227 | 13.1 ± <0.1 | 13.1 | 476 | Xe s 100% |
| S227 | 18.3 ± 0.5 | 18.8 | 875 | O s 82% |

## MoO3, a competing phase

In r²SCAN, on a 6×5×4 mesh, the highest filled level is at 2.5653 eV. The settings and the last cycles are below, and then, as a sample of VASP's projections, those of the highest filled band at the first k-point. The atoms are 12 O, 4 Mo, in that order.

```
ENCUT = 500
ISMEAR = 0
SIGMA = 0.03
METAGGA = R2SCAN
LORBIT = 1
RWIGS = 0.85 1.45

       N       E                     dE             d eps       ncg     rms          rms(c)
DAV:   6    -0.212914394653E+03   -0.32777E-04   -0.40017E-04 10568   0.219E-01    0.602E-02
DAV:   7    -0.212914380475E+03    0.14178E-04   -0.13628E-04  9120   0.994E-02
   1 F= -.21291438E+03 E0= -.21291438E+03  d E =-.242931E-55

band    64 # energy    2.56533758 # occ.  2.00000000
ion      s     py     pz     px    dxy    dyz    dz2    dxz  x2-y2  fy3x2   fxyz   fyz2    fz3   fxz2   fzx2    fx3    tot
    1  0.000  0.057  0.000  0.047  0.000  0.000  0.000  0.000  0.000  0.000  0.000  0.000  0.000  0.000  0.000  0.000  0.104
    2  0.000  0.000  0.000  0.009  0.000  0.000  0.000  0.000  0.000  0.000  0.000  0.000  0.000  0.000  0.000  0.000  0.010
    3  0.000  0.057  0.000  0.047  0.000  0.000  0.000  0.000  0.000  0.000  0.000  0.000  0.000  0.000  0.000  0.000  0.104
    4  0.000  0.042  0.000  0.030  0.000  0.000  0.000  0.000  0.000  0.000  0.000  0.000  0.000  0.000  0.000  0.000  0.072
    5  0.000  0.000  0.000  0.009  0.000  0.000  0.000  0.000  0.000  0.000  0.000  0.000  0.000  0.000  0.000  0.000  0.010
    6  0.000  0.042  0.000  0.030  0.000  0.000  0.000  0.000  0.000  0.000  0.000  0.000  0.000  0.000  0.000  0.000  0.072
    7  0.000  0.057  0.000  0.047  0.000  0.000  0.000  0.000  0.000  0.000  0.000  0.000  0.000  0.000  0.000  0.000  0.104
    8  0.000  0.042  0.000  0.030  0.000  0.000  0.000  0.000  0.000  0.000  0.000  0.000  0.000  0.000  0.000  0.000  0.072
    9  0.000  0.042  0.000  0.030  0.000  0.000  0.000  0.000  0.000  0.000  0.000  0.000  0.000  0.000  0.000  0.000  0.072
   10  0.000  0.057  0.000  0.047  0.000  0.000  0.000  0.000  0.000  0.000  0.000  0.000  0.000  0.000  0.000  0.000  0.104
   11  0.000  0.000  0.000  0.009  0.000  0.000  0.000  0.000  0.000  0.000  0.000  0.000  0.000  0.000  0.000  0.000  0.010
   12  0.000  0.000  0.000  0.009  0.000  0.000  0.000  0.000  0.000  0.000  0.000  0.000  0.000  0.000  0.000  0.000  0.010
   13  0.003  0.000  0.000  0.000  0.000  0.000  0.000  0.000  0.001  0.001  0.000  0.000  0.000  0.000  0.000  0.002  0.009
   14  0.003  0.000  0.000  0.000  0.000  0.000  0.000  0.000  0.001  0.001  0.000  0.000  0.000  0.000  0.000  0.002  0.009
   15  0.003  0.000  0.000  0.000  0.000  0.000  0.000  0.000  0.001  0.001  0.000  0.000  0.000  0.000  0.000  0.002  0.009
   16  0.003  0.000  0.000  0.000  0.000  0.000  0.000  0.000  0.001  0.001  0.000  0.000  0.000  0.000  0.000  0.002  0.009
tot    0.013  0.396  0.003  0.344  0.001  0.002  0.001  0.001  0.003  0.004  0.000  0.001  0.001  0.001  0.000  0.009  0.780
```

In LAK, on a 6×5×4 mesh, the highest filled level is at 2.6796 eV. The settings and the last cycles are below, and then, as a sample of VASP's projections, those of the highest filled band at the first k-point. The atoms are 12 O, 4 Mo, in that order.

```
ENCUT = 500
ISMEAR = 0
SIGMA = 0.03
METAGGA = LAK
LORBIT = 1
RWIGS = 0.85 1.45

       N       E                     dE             d eps       ncg     rms          rms(c)
DAV:   6    -0.321579560908E+02    0.12715E-03   -0.24743E-03 10336   0.383E-01    0.816E-02
DAV:   7    -0.321579676179E+02   -0.11527E-04   -0.97256E-05  8328   0.881E-02
   1 F= -.32157968E+02 E0= -.32157968E+02  d E =-.597618E-15

band    64 # energy    2.67963818 # occ.  2.00000000
ion      s     py     pz     px    dxy    dyz    dz2    dxz  x2-y2  fy3x2   fxyz   fyz2    fz3   fxz2   fzx2    fx3    tot
    1  0.000  0.057  0.000  0.046  0.000  0.000  0.000  0.000  0.000  0.000  0.000  0.000  0.000  0.000  0.000  0.000  0.104
    2  0.000  0.000  0.000  0.009  0.000  0.000  0.000  0.000  0.000  0.000  0.000  0.000  0.000  0.000  0.000  0.000  0.010
    3  0.000  0.057  0.000  0.046  0.000  0.000  0.000  0.000  0.000  0.000  0.000  0.000  0.000  0.000  0.000  0.000  0.104
    4  0.000  0.042  0.000  0.030  0.000  0.000  0.000  0.000  0.000  0.000  0.000  0.000  0.000  0.000  0.000  0.000  0.072
    5  0.000  0.000  0.000  0.009  0.000  0.000  0.000  0.000  0.000  0.000  0.000  0.000  0.000  0.000  0.000  0.000  0.010
    6  0.000  0.042  0.000  0.030  0.000  0.000  0.000  0.000  0.000  0.000  0.000  0.000  0.000  0.000  0.000  0.000  0.072
    7  0.000  0.057  0.000  0.046  0.000  0.000  0.000  0.000  0.000  0.000  0.000  0.000  0.000  0.000  0.000  0.000  0.104
    8  0.000  0.042  0.000  0.030  0.000  0.000  0.000  0.000  0.000  0.000  0.000  0.000  0.000  0.000  0.000  0.000  0.072
    9  0.000  0.042  0.000  0.030  0.000  0.000  0.000  0.000  0.000  0.000  0.000  0.000  0.000  0.000  0.000  0.000  0.072
   10  0.000  0.057  0.000  0.046  0.000  0.000  0.000  0.000  0.000  0.000  0.000  0.000  0.000  0.000  0.000  0.000  0.104
   11  0.000  0.000  0.000  0.009  0.000  0.000  0.000  0.000  0.000  0.000  0.000  0.000  0.000  0.000  0.000  0.000  0.010
   12  0.000  0.000  0.000  0.009  0.000  0.000  0.000  0.000  0.000  0.000  0.000  0.000  0.000  0.000  0.000  0.000  0.010
   13  0.003  0.000  0.000  0.000  0.000  0.000  0.000  0.000  0.001  0.001  0.000  0.000  0.000  0.000  0.000  0.002  0.009
   14  0.003  0.000  0.000  0.000  0.000  0.000  0.000  0.000  0.001  0.001  0.000  0.000  0.000  0.000  0.000  0.002  0.009
   15  0.003  0.000  0.000  0.000  0.000  0.000  0.000  0.000  0.001  0.001  0.000  0.000  0.000  0.000  0.000  0.002  0.009
   16  0.003  0.000  0.000  0.000  0.000  0.000  0.000  0.000  0.001  0.001  0.000  0.000  0.000  0.000  0.000  0.002  0.009
tot    0.013  0.396  0.003  0.342  0.001  0.002  0.001  0.001  0.003  0.004  0.000  0.001  0.001  0.001  0.000  0.009  0.778
```

The filled states of r²SCAN, per eV and atom, summed from VASP's projections with a Gaussian of standard deviation 0.15 eV, and the two spectra in barns per eV and atom, are below. Rows with next to no filled states are left out.

| Binding energy (eV) | O s | O p | Mo s | Mo p | Mo d | Mo f | At 1.5 keV | At 6 keV |
| --- | --- | --- | --- | --- | --- | --- | --- | --- |
| -0.4 | 0.000 | 0.001 | 0.000 | 0.000 | 0.000 | 0.000 | 2.19 | 0.0271 |
| -0.2 | 0.000 | 0.022 | 0.000 | 0.000 | 0.000 | 0.001 | 10 | 0.125 |
| 0.0 | 0.000 | 0.174 | 0.001 | 0.002 | 0.002 | 0.005 | 29.2 | 0.368 |
| 0.2 | 0.001 | 0.497 | 0.002 | 0.008 | 0.007 | 0.018 | 57.1 | 0.728 |
| 0.4 | 0.002 | 0.703 | 0.003 | 0.013 | 0.014 | 0.030 | 81.6 | 1.04 |
| 0.6 | 0.002 | 0.698 | 0.003 | 0.013 | 0.018 | 0.035 | 96.2 | 1.23 |
| 0.8 | 0.003 | 0.702 | 0.003 | 0.013 | 0.025 | 0.042 | 107 | 1.39 |
| 1.0 | 0.004 | 0.778 | 0.004 | 0.017 | 0.033 | 0.050 | 118 | 1.61 |
| 1.2 | 0.005 | 0.692 | 0.005 | 0.019 | 0.036 | 0.044 | 121 | 1.79 |
| 1.4 | 0.005 | 0.532 | 0.006 | 0.019 | 0.037 | 0.032 | 118 | 1.92 |
| 1.6 | 0.004 | 0.406 | 0.006 | 0.025 | 0.041 | 0.024 | 117 | 2.16 |
| 1.8 | 0.003 | 0.317 | 0.006 | 0.036 | 0.038 | 0.018 | 124 | 2.58 |
| 2.0 | 0.002 | 0.307 | 0.010 | 0.046 | 0.038 | 0.017 | 144 | 3.16 |
| 2.2 | 0.003 | 0.340 | 0.015 | 0.047 | 0.063 | 0.018 | 185 | 3.87 |
| 2.4 | 0.005 | 0.469 | 0.020 | 0.053 | 0.133 | 0.021 | 240 | 4.51 |
| 2.6 | 0.006 | 0.489 | 0.018 | 0.044 | 0.182 | 0.020 | 280 | 4.72 |
| 2.8 | 0.006 | 0.464 | 0.015 | 0.033 | 0.209 | 0.017 | 292 | 4.53 |
| 3.0 | 0.006 | 0.431 | 0.016 | 0.030 | 0.199 | 0.015 | 280 | 4.22 |
| 3.2 | 0.006 | 0.366 | 0.015 | 0.026 | 0.171 | 0.012 | 259 | 3.91 |
| 3.4 | 0.006 | 0.340 | 0.016 | 0.022 | 0.163 | 0.011 | 243 | 3.65 |
| 3.6 | 0.006 | 0.325 | 0.016 | 0.017 | 0.171 | 0.011 | 235 | 3.42 |
| 3.8 | 0.005 | 0.290 | 0.012 | 0.015 | 0.169 | 0.009 | 230 | 3.22 |
| 4.0 | 0.005 | 0.288 | 0.011 | 0.016 | 0.175 | 0.009 | 226 | 3.14 |
| 4.2 | 0.004 | 0.267 | 0.013 | 0.014 | 0.160 | 0.009 | 227 | 3.22 |
| 4.4 | 0.004 | 0.280 | 0.018 | 0.014 | 0.165 | 0.009 | 246 | 3.54 |
| 4.6 | 0.004 | 0.365 | 0.020 | 0.018 | 0.228 | 0.012 | 279 | 3.93 |
| 4.8 | 0.004 | 0.382 | 0.019 | 0.017 | 0.250 | 0.011 | 292 | 4.03 |
| 5.0 | 0.003 | 0.320 | 0.019 | 0.012 | 0.213 | 0.008 | 273 | 3.77 |
| 5.2 | 0.003 | 0.269 | 0.019 | 0.010 | 0.183 | 0.007 | 244 | 3.42 |
| 5.4 | 0.003 | 0.236 | 0.017 | 0.011 | 0.172 | 0.006 | 221 | 3.08 |
| 5.6 | 0.003 | 0.200 | 0.012 | 0.009 | 0.158 | 0.005 | 208 | 2.78 |
| 5.8 | 0.002 | 0.193 | 0.010 | 0.006 | 0.166 | 0.004 | 208 | 2.61 |
| 6.0 | 0.002 | 0.234 | 0.011 | 0.005 | 0.213 | 0.004 | 199 | 2.37 |
| 6.2 | 0.001 | 0.154 | 0.006 | 0.002 | 0.147 | 0.002 | 146 | 1.67 |
| 6.4 | 0.000 | 0.034 | 0.001 | 0.000 | 0.034 | 0.000 | 71.1 | 0.786 |
| 6.6 | 0.000 | 0.002 | 0.000 | 0.000 | 0.002 | 0.000 | 21.2 | 0.227 |
| 16.6 | 0.011 | 0.000 | 0.000 | 0.001 | 0.000 | 0.000 | 123 | 2.6 |
| 16.8 | 0.181 | 0.001 | 0.002 | 0.020 | 0.009 | 0.008 | 391 | 8.25 |
| 17.0 | 0.703 | 0.003 | 0.011 | 0.073 | 0.039 | 0.029 | 766 | 16.1 |
| 17.2 | 0.914 | 0.004 | 0.017 | 0.086 | 0.067 | 0.035 | 1010 | 21 |
| 17.4 | 0.778 | 0.004 | 0.015 | 0.060 | 0.082 | 0.025 | 1050 | 21.5 |
| 17.6 | 0.762 | 0.004 | 0.015 | 0.046 | 0.108 | 0.019 | 996 | 20.1 |
| 17.8 | 0.719 | 0.004 | 0.019 | 0.034 | 0.111 | 0.015 | 899 | 18.1 |
| 18.0 | 0.562 | 0.003 | 0.029 | 0.020 | 0.073 | 0.011 | 741 | 15.3 |
| 18.2 | 0.437 | 0.002 | 0.036 | 0.012 | 0.040 | 0.009 | 543 | 11.6 |
| 18.4 | 0.246 | 0.001 | 0.027 | 0.005 | 0.015 | 0.005 | 334 | 7.36 |
| 18.6 | 0.079 | 0.000 | 0.010 | 0.001 | 0.003 | 0.002 | 156 | 3.54 |
| 18.8 | 0.011 | 0.000 | 0.002 | 0.000 | 0.000 | 0.000 | 51.8 | 1.2 |
| 19.0 | 0.001 | 0.000 | 0.000 | 0.000 | 0.000 | 0.000 | 11.5 | 0.271 |

The peaks at 1.5 keV are below. A peak's place in LAK is the energy that has the same share of the electrons above it.

| Phase | Binding energy (eV) | In LAK (eV) | Height (b/eV per atom) | Made of |
| --- | --- | --- | --- | --- |
| MoO3 | 2.8 ± <0.1 | 2.8 | 292 | Mo d 65%, Mo p 15%, O p 13% |
| MoO3 | 4.8 ± <0.1 | 4.8 | 292 | Mo d 76% |
| MoO3 | 17.3 ± 0.5 | 17.8 | 1050 | O s 84% |

## Xe, a competing phase

In r²SCAN, on a 8×8×8 mesh, the highest filled level is at -4.0806 eV. The settings and the last cycles are below, and then, as a sample of VASP's projections, those of the highest filled band at the first k-point. The atoms are 1 Xe, in that order.

```
ENCUT = 500
ISMEAR = 0
SIGMA = 0.03
METAGGA = R2SCAN
LORBIT = 1
RWIGS = 1.4

       N       E                     dE             d eps       ncg     rms          rms(c)
DAV:   5    -0.238501580793E+02   -0.33566E-05   -0.24755E-06  1248   0.901E-03    0.439E-03
DAV:   6    -0.238501580014E+02    0.77992E-07   -0.15558E-08  1552   0.712E-04
   1 F= -.23850158E+02 E0= -.23850158E+02  d E =-.591023E-11

band     4 # energy   -4.08058642 # occ.  1.99999999
ion      s     py     pz     px    dxy    dyz    dz2    dxz  x2-y2  fy3x2   fxyz   fyz2    fz3   fxz2   fzx2    fx3    tot
    1  0.000  0.119  0.476  0.119  0.000  0.000  0.000  0.000  0.000  0.000  0.000  0.000  0.000  0.000  0.000  0.000  0.713
```

In LAK, on a 8×8×8 mesh, the highest filled level is at -4.0243 eV. The settings and the last cycles are below, and then, as a sample of VASP's projections, those of the highest filled band at the first k-point. The atoms are 1 Xe, in that order.

```
ENCUT = 500
ISMEAR = 0
SIGMA = 0.03
METAGGA = LAK
LORBIT = 1
RWIGS = 1.4

       N       E                     dE             d eps       ncg     rms          rms(c)
DAV:   6     0.361157046352E+02    0.22768E-05   -0.53766E-07  1488   0.473E-03    0.399E-04
DAV:   7     0.361157051068E+02    0.47154E-06   -0.53884E-09  1328   0.508E-04
   1 F= 0.36115705E+02 E0= 0.36115705E+02  d E =-.527506E-19

band     4 # energy   -4.02430450 # occ.  2.00000000
ion      s     py     pz     px    dxy    dyz    dz2    dxz  x2-y2  fy3x2   fxyz   fyz2    fz3   fxz2   fzx2    fx3    tot
    1  0.000  0.118  0.475  0.118  0.000  0.000  0.000  0.000  0.000  0.000  0.000  0.000  0.000  0.000  0.000  0.000  0.711
```

The filled states of r²SCAN, per eV and atom, summed from VASP's projections with a Gaussian of standard deviation 0.15 eV, and the two spectra in barns per eV and atom, are below. Rows with next to no filled states are left out.

| Binding energy (eV) | Xe s | Xe p | At 1.5 keV | At 6 keV |
| --- | --- | --- | --- | --- |
| -0.4 | 0.000 | 0.005 | 150 | 7.17 |
| -0.2 | 0.000 | 0.151 | 650 | 31.1 |
| 0.0 | 0.000 | 1.143 | 1760 | 84.1 |
| 0.2 | 0.001 | 3.023 | 3080 | 148 |
| 0.4 | 0.001 | 3.699 | 3720 | 178 |
| 0.6 | 0.002 | 2.919 | 3360 | 161 |
| 0.8 | 0.003 | 1.903 | 2570 | 123 |
| 1.0 | 0.004 | 1.353 | 2050 | 98.5 |
| 1.2 | 0.005 | 1.587 | 1980 | 95.1 |
| 1.4 | 0.005 | 2.015 | 1880 | 90.4 |
| 1.6 | 0.002 | 1.147 | 1330 | 63.9 |
| 1.8 | 0.000 | 0.252 | 618 | 29.6 |
| 2.0 | 0.000 | 0.019 | 179 | 8.6 |
| 12.0 | 0.008 | 0.000 | 303 | 21 |
| 12.2 | 0.313 | 0.000 | 1180 | 81.6 |
| 12.4 | 2.416 | 0.000 | 2540 | 176 |
| 12.6 | 3.824 | 0.000 | 3070 | 213 |
| 12.8 | 1.468 | 0.000 | 2100 | 146 |
| 13.0 | 0.166 | 0.000 | 826 | 57.3 |
| 13.2 | 0.005 | 0.000 | 188 | 13.1 |

The peaks at 1.5 keV are below. A peak's place in LAK is the energy that has the same share of the electrons above it.

| Phase | Binding energy (eV) | In LAK (eV) | Height (b/eV per atom) | Made of |
| --- | --- | --- | --- | --- |
| Xe | 0.4 ± <0.1 | 0.4 | 3720 | Xe p 100% |
| Xe | 12.6 ± <0.1 | 12.6 | 3070 | Xe s 100% |

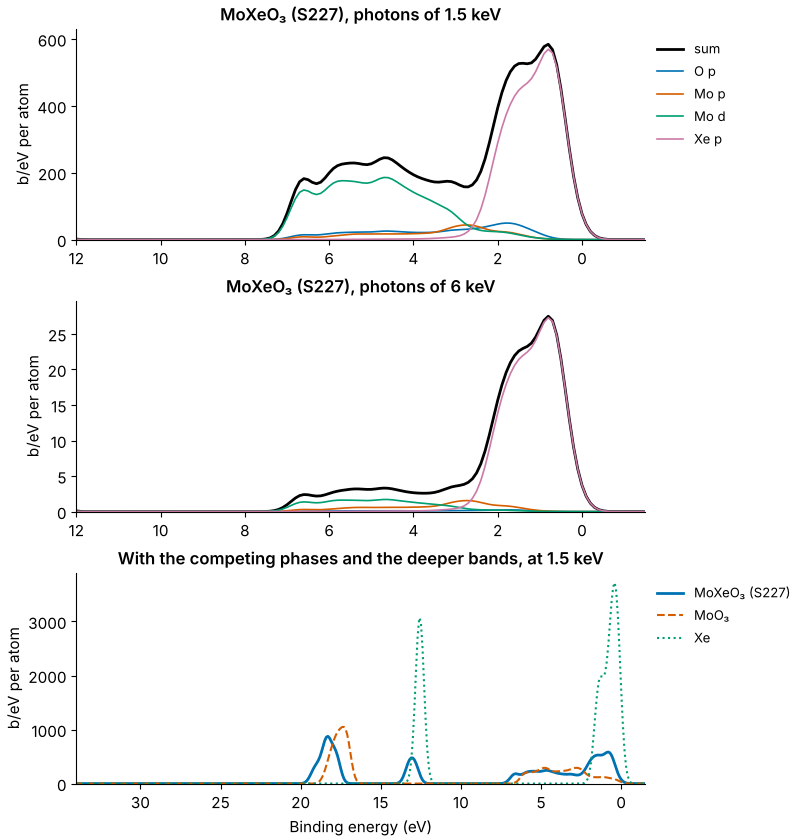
The valence photoemission of MoXeO3 (S227) in r²SCAN without spin–orbit coupling, by orbital at two photon energies, and beside its competing phases. Each crystal's energies are counted from its own valence top, or Fermi level if it has no gap, and lines are drawn 0.6 eV wide. The first two panels are scaled to the upper band, so a deeper peak may run off them.

## Wall times

Each is the whole time from the start to the converged result. Like runs can differ several times over from one machine to another.

```
VASP, r²SCAN, valence states, MoXeO3 (S227), 40 atoms, 500 eV, 4×4×2 k-points: 21.2 min on 16 virtual CPU cores (AMD EPYC)
VASP, LAK, valence states, MoXeO3 (S227), 40 atoms, 500 eV, 4×4×2 k-points: 18.8 min on 16 virtual CPU cores (AMD EPYC)
VASP, r²SCAN, valence states, MoO3, 16 atoms, 500 eV, 6×5×4 k-points: 2.3 min on 16 virtual CPU cores (AMD EPYC)
VASP, LAK, valence states, MoO3, 16 atoms, 500 eV, 6×5×4 k-points: 2.3 min on 16 virtual CPU cores (AMD EPYC)
VASP, r²SCAN, valence states, Xe, 1 atoms, 500 eV, 8×8×8 k-points: 0.20 min on 16 virtual CPU cores (AMD EPYC)
VASP, LAK, valence states, Xe, 1 atoms, 500 eV, 8×8×8 k-points: 0.32 min on 16 virtual CPU cores (AMD EPYC)
```
